# Thermal expansion and heat capacity: PoGeO3, polymorph S7

The nominal charges in PoGeO3 are Po +2, Ge +4 and O -2.

The potential here is PET-MAD (pet-mad-s v1.6.0), an open one that learned r²SCAN and covers these elements. It has no spin–orbit coupling, and no bar covers that. Po is given a mass of 208.98, and the heat and damage of radioactive decay are left out.

A harmonic crystal doesn't expand. A real one does because its frequencies change with strain, so that straining it can lower the phonons' free energy at the cost of some elastic energy. Two routes are taken. The first expands to first order about the static structure, which gives every direction. The second finds the least of the free energy over several volumes, which also gives the bulk modulus against temperature, but it keeps the static shape of the cell at each volume. Neither includes the change of frequency that the phonons' own amplitudes bring.

## Polymorph S7

The structure (Cc, 20 atoms) was taken from DFT and relaxed again in PET-MAD, since phonons need a structure at rest in the forces that are used. Its volume went from 13.857 to 14.190 Å³ per atom, a change of 2.4%, and the furthest that an atom moved within the cell was 0.262 Å. The conventional cell is then a = 6.883, b = 17.238 and c = 4.916 Å, with α = 90.0°, β = 103.3° and γ = 89.9°.

The force constants come from moving each of the 20 atoms of the primitive cell by ±0.02 Å along three axes, in a supercell of 340 atoms whose shortest repeat is 18.0 Å. On a mesh of 12×10×6 wave vectors, which avoids Γ, the frequencies reach 22.22 THz and average 10.42 THz. The lowest is 0.26 THz, so none is imaginary.

The mesh's modes are spread as follows, per atom of the crystal. Each mode is divided among the elements by their shares of its kinetic energy.

| Frequency (THz) | All | O | Ge | Po |
| --- | --- | --- | --- | --- |
| 0.00 to 0.74 | 0.0044 | 0.0006 | 0.0009 | 0.0030 |
| 0.74 to 1.48 | 0.1036 | 0.0046 | 0.0060 | 0.0930 |
| 1.48 to 2.22 | 0.1521 | 0.0056 | 0.0090 | 0.1376 |
| 2.22 to 2.96 | 0.1886 | 0.0114 | 0.0210 | 0.1562 |
| 2.96 to 3.70 | 0.1194 | 0.0162 | 0.0229 | 0.0804 |
| 3.70 to 4.44 | 0.1403 | 0.0195 | 0.0323 | 0.0885 |
| 4.44 to 5.19 | 0.0663 | 0.0224 | 0.0365 | 0.0073 |
| 5.19 to 5.93 | 0.1207 | 0.0506 | 0.0639 | 0.0062 |
| 5.93 to 6.67 | 0.1753 | 0.0653 | 0.0968 | 0.0132 |
| 6.67 to 7.41 | 0.0737 | 0.0344 | 0.0372 | 0.0022 |
| 7.41 to 8.15 | 0.1171 | 0.0919 | 0.0235 | 0.0017 |
| 8.15 to 8.89 | 0.0900 | 0.0621 | 0.0271 | 0.0008 |
| 8.89 to 9.63 | 0.1056 | 0.0604 | 0.0440 | 0.0012 |
| 9.63 to 10.37 | 0.0179 | 0.0091 | 0.0086 | 0.0002 |
| 10.37 to 11.11 | 0.1249 | 0.0866 | 0.0357 | 0.0026 |
| 11.11 to 11.85 | 0.1015 | 0.0798 | 0.0198 | 0.0019 |
| 11.85 to 12.59 | 0.1147 | 0.1001 | 0.0138 | 0.0009 |
| 12.59 to 13.33 | 0.1461 | 0.1271 | 0.0183 | 0.0008 |
| 13.33 to 14.07 | 0.0883 | 0.0750 | 0.0128 | 0.0006 |
| 14.07 to 14.81 | 0.0625 | 0.0550 | 0.0073 | 0.0002 |
| 14.81 to 15.56 | 0.1056 | 0.0919 | 0.0134 | 0.0002 |
| 15.56 to 16.30 | 0.0931 | 0.0837 | 0.0092 | 0.0002 |
| 16.30 to 17.04 | 0.1040 | 0.0933 | 0.0105 | 0.0001 |
| 17.04 to 17.78 | 0.1060 | 0.0979 | 0.0079 | 0.0002 |
| 17.78 to 18.52 | 0.1210 | 0.1132 | 0.0075 | 0.0002 |
| 18.52 to 19.26 | 0.1185 | 0.1126 | 0.0057 | 0.0002 |
| 19.26 to 20.00 | 0.1137 | 0.1102 | 0.0034 | 0.0001 |
| 20.00 to 20.74 | 0.0251 | 0.0241 | 0.0010 | 0.0000 |
| 21.48 to 22.22 | 0.1000 | 0.0955 | 0.0039 | 0.0006 |

### Heat capacity and entropy

With x = hν/kT, a mode adds k·x²eˣ/(eˣ − 1)² to the heat capacity, k[x/(eˣ − 1) − ln(1 − e⁻ˣ)] to the entropy, and hν/2 + kT ln(1 − e⁻ˣ) to the free energy. These are averaged over the mesh, and given per atom. The mean square frequency is 146.09 THz², which corresponds to a Debye temperature of (h/k)·√(5⟨ν²⟩/3) = 749 K.

| T (K) | Free energy (meV) | Energy (meV) | Entropy (k) | Cv (k) | Cv (J/(g K)) |
| --- | --- | --- | --- | --- | --- |
| 0 | 64.66 | 64.66 | 0.0000 | 0.0000 | 0.0000 |
| 30 | 64.58 | 64.86 | 0.1086 | 0.2413 | 0.0304 |
| 40 | 64.45 | 65.12 | 0.1956 | 0.3683 | 0.0465 |
| 50 | 64.24 | 65.49 | 0.2907 | 0.4879 | 0.0615 |
| 75 | 63.34 | 66.84 | 0.5414 | 0.7623 | 0.0961 |
| 100 | 61.90 | 68.76 | 0.7957 | 1.0144 | 0.1279 |
| 125 | 59.92 | 71.20 | 1.0477 | 1.2502 | 0.1577 |
| 150 | 57.39 | 74.13 | 1.2951 | 1.4678 | 0.1851 |
| 200 | 50.78 | 81.28 | 1.7699 | 1.8350 | 0.2314 |
| 250 | 42.19 | 89.81 | 2.2106 | 2.1102 | 0.2661 |
| 300 | 31.78 | 99.36 | 2.6139 | 2.3100 | 0.2914 |
| 350 | 19.72 | 109.64 | 2.9815 | 2.4549 | 0.3096 |
| 400 | 6.14 | 120.46 | 3.3166 | 2.5613 | 0.3231 |
| 450 | −8.82 | 131.67 | 3.6231 | 2.6408 | 0.3331 |
| 500 | −25.05 | 143.19 | 3.9046 | 2.7014 | 0.3407 |
| 600 | −60.91 | 166.86 | 4.4052 | 2.7852 | 0.3513 |
| 700 | −100.78 | 191.11 | 4.8388 | 2.8387 | 0.3580 |
| 800 | −144.15 | 215.73 | 5.2204 | 2.8747 | 0.3626 |
| 900 | −190.63 | 240.62 | 5.5605 | 2.9000 | 0.3658 |
| 1000 | −239.89 | 265.69 | 5.8671 | 2.9185 | 0.3681 |

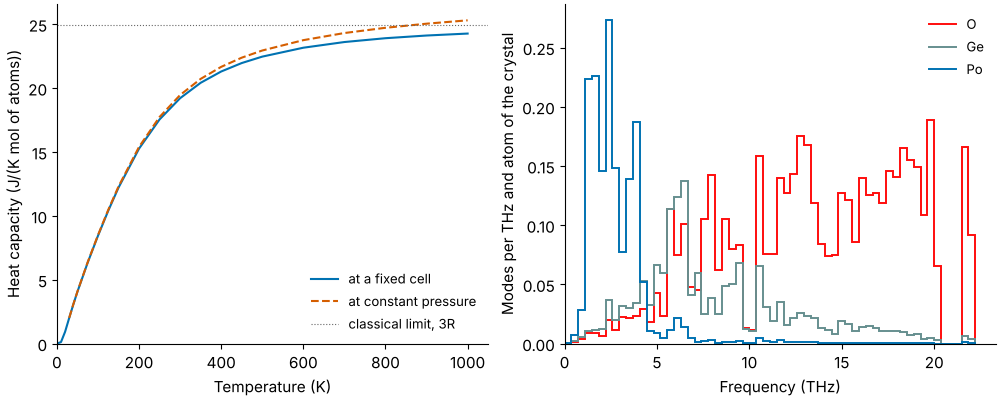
The lattice's heat capacity in S7 (left), and the density of the phonons from which it comes, divided among the elements by their shares of each mode's kinetic energy (right).

### Stiffness

The cell was strained by ±0.6% in each of the six Voigt directions, with shears as engineering strains, and its atoms were relaxed each time. x, y and z are the Cartesian axes in which the conventional cell's unit vectors are a = (−0.242, 0.970, −0.008), b = (−0.069, −0.008, 0.998), c = (0.998, 0.012, 0.069). Stresses are in GPa, and positive in tension.

| Strain | xx | yy | zz | yz | xz | xy | Energy (meV/atom) | Largest shift (Å) |
| --- | --- | --- | --- | --- | --- | --- | --- | --- |
| +xx | 1.354 | 0.198 | 0.414 | 0.001 | 0.004 | −0.069 | 0.361 | 0.010 |
| −xx | −1.305 | −0.249 | −0.299 | −0.002 | −0.001 | 0.091 | 0.346 | 0.021 |
| +yy | 0.213 | 1.484 | 0.283 | 0.009 | 0.010 | −0.023 | 0.401 | 0.015 |
| −yy | −0.215 | −1.608 | −0.264 | −0.010 | 0.001 | 0.025 | 0.422 | 0.015 |
| +zz | 0.419 | 0.246 | 0.727 | −0.014 | 0.030 | −0.099 | 0.193 | 0.011 |
| −zz | −0.363 | −0.293 | −0.646 | 0.015 | −0.043 | 0.120 | 0.154 | 0.017 |
| +yz | 0.001 | 0.011 | −0.015 | 0.157 | −0.051 | 0.005 | 0.042 | 0.008 |
| −yz | −0.001 | −0.008 | 0.015 | −0.157 | 0.051 | −0.005 | 0.042 | 0.008 |
| +xz | 0.029 | −0.015 | 0.061 | −0.051 | 0.392 | 0.010 | 0.107 | 0.010 |
| −xz | 0.039 | −0.025 | 0.054 | 0.052 | −0.368 | 0.008 | 0.100 | 0.014 |
| +xy | −0.069 | −0.025 | −0.105 | 0.005 | 0.003 | 0.222 | 0.059 | 0.006 |
| −xy | 0.077 | 0.024 | 0.111 | −0.005 | −0.001 | −0.221 | 0.059 | 0.006 |

Each column of the stiffness is the difference between two such stresses over 0.012. So C₁₁ = (1.354 − (−1.305))/0.012 = 221.6 GPa. Making the matrix symmetric and giving it the relaxed structure's symmetry changes no entry by more than 2.9 GPa.

| C (GPa) | xx | yy | zz | yz | xz | xy |
| --- | --- | --- | --- | --- | --- | --- |
| xx | 221.6 | 36.5 | 62.3 | 0.2 | −0.2 | −12.8 |
| yy | 36.5 | 257.7 | 45.3 | 1.5 | 0.8 | −4.1 |
| zz | 62.3 | 45.3 | 114.4 | −2.5 | 3.3 | −18.1 |
| yz | 0.2 | 1.5 | −2.5 | 26.1 | −8.5 | 0.9 |
| xz | −0.2 | 0.8 | 3.3 | −8.5 | 63.4 | 0.3 |
| xy | −12.8 | −4.1 | −18.1 | 0.9 | 0.3 | 37.0 |

Its least eigenvalue is 24.2 GPa, so it resists every strain. Its inverse is the compliance S, and one over the sum of S's upper left nine entries is the static bulk modulus under even pressure, 83.5 GPa.

### Grüneisen parameters

The force constants were calculated again in each of the twelve strained cells. A mode with eigenvector e and angular frequency ω then has γᵢ = −⟨e|∂D/∂εᵢ|e⟩/(2ω²) = −∂ln ω/∂εᵢ, where D is the dynamical matrix, and its volume parameter is the mean of γ along x, y and z. The optical modes at Γ are these. Modes within 0.005 THz share their mean. No separate long-range electric term is added to the phonons, so the splitting of longitudinal from transverse optical modes is missing at Γ and rough near it.

| Mode | THz | Mostly | γ xx | γ yy | γ zz | γ volume |
| --- | --- | --- | --- | --- | --- | --- |
| 4 | 1.33 | Po 91% | −2.02 | 6.90 | 6.18 | 3.69 |
| 5 | 1.51 | Po 96% | 11.97 | 20.51 | 24.81 | 19.10 |
| 6 | 1.87 | Po 86% | −0.44 | 5.81 | 0.38 | 1.92 |
| 7 | 2.19 | Po 83% | −1.87 | 0.04 | −1.11 | −0.98 |
| 8 | 2.50 | Po 84% | −1.03 | 3.31 | −1.29 | 0.33 |
| 9 | 2.64 | Po 84% | 1.79 | 0.91 | 1.66 | 1.45 |
| 10 | 2.91 | Po 59% | −0.70 | 0.92 | −0.02 | 0.06 |
| 11 | 3.25 | Po 55% | −0.36 | 0.66 | 0.27 | 0.19 |
| 12 | 3.66 | Po 62% | 0.49 | 3.53 | 0.39 | 1.47 |
| 13 | 3.67 | Po 64% | 0.50 | 3.68 | 0.52 | 1.57 |
| 14 | 3.93 | Po 92% | 0.49 | 0.54 | −0.38 | 0.22 |
| 15 | 3.98 | Po 67% | 0.45 | 1.77 | 0.19 | 0.80 |
| 16 | 5.13 | Ge 58% | 0.58 | −0.15 | 0.53 | 0.32 |
| 17 | 5.60 | Ge 63% | 0.29 | 1.68 | −0.29 | 0.56 |
| 18 | 5.73 | Ge 54% | 0.10 | 1.47 | 0.20 | 0.59 |
| 19 | 5.94 | O 71% | 0.33 | −0.34 | −0.26 | −0.09 |
| 20 | 6.14 | Ge 38% | 0.50 | 3.48 | 0.54 | 1.51 |
| 21 | 6.64 | O 51% | 0.29 | −0.01 | 0.31 | 0.20 |
| 22 | 6.90 | O 65% | 0.43 | −0.31 | 0.01 | 0.04 |
| 23 | 7.46 | Ge 76% | 0.76 | 0.54 | 1.18 | 0.83 |
| 24 | 7.54 | O 89% | −0.21 | 0.27 | 0.10 | 0.05 |
| 25 | 7.86 | O 84% | 0.27 | 0.35 | 0.54 | 0.39 |
| 26 | 8.13 | O 69% | 0.23 | 0.46 | 0.48 | 0.39 |
| 27 | 8.29 | O 63% | 1.43 | 0.09 | 0.15 | 0.56 |
| 28 | 8.97 | Ge 68% | 0.36 | 0.66 | 1.19 | 0.74 |
| 29 | 9.38 | Ge 51% | 0.51 | 0.60 | 0.60 | 0.57 |
| 30 | 10.82 | O 63% | 0.89 | 0.32 | 0.74 | 0.65 |
| 31 | 10.85 | O 74% | 1.17 | 0.94 | 0.37 | 0.83 |
| 32 | 10.94 | O 76% | 1.06 | 0.75 | 0.39 | 0.73 |
| 33 | 11.26 | O 76% | 0.58 | 0.00 | −0.28 | 0.10 |
| 34 | 11.50 | O 67% | 1.46 | 0.70 | 0.37 | 0.84 |
| 35 | 12.09 | O 93% | 1.49 | 1.14 | 1.07 | 1.23 |
| 36 | 12.42 | O 83% | 1.46 | −0.16 | 0.92 | 0.74 |
| 37 | 12.49 | O 85% | 1.34 | 0.28 | 0.53 | 0.72 |
| 38 | 13.08 | O 87% | 1.75 | 0.43 | 0.46 | 0.88 |
| 39 | 13.14 | O 88% | 1.43 | −0.63 | 0.68 | 0.49 |
| 40 | 13.41 | O 100% | 0.92 | 0.89 | 0.25 | 0.69 |
| 41 | 13.68 | O 60% | 0.32 | 0.08 | 0.67 | 0.36 |
| 42 | 14.43 | O 96% | 1.70 | 0.25 | 0.04 | 0.66 |
| 43 | 14.81 | O 98% | 1.46 | 1.66 | 0.26 | 1.13 |
| 44 | 15.38 | O 87% | 1.11 | 0.73 | 1.31 | 1.05 |
| 45 | 15.46 | O 82% | 1.37 | 0.80 | 1.02 | 1.07 |
| 46 | 15.62 | O 85% | 1.52 | −0.01 | 0.19 | 0.57 |
| 47 | 16.05 | O 87% | 0.79 | 0.68 | 1.25 | 0.91 |
| 48 | 16.33 | O 87% | 1.52 | 1.04 | −0.05 | 0.84 |
| 49 | 16.97 | O 94% | 1.13 | 0.84 | 0.40 | 0.79 |
| 50 | 17.36 | O 96% | 0.99 | 0.49 | 0.61 | 0.70 |
| 51 | 17.39 | O 91% | 1.13 | 0.32 | 1.00 | 0.82 |
| 52 | 17.94 | O 96% | 0.50 | 0.61 | 0.37 | 0.49 |
| 53 | 18.46 | O 96% | 0.92 | 0.22 | 0.68 | 0.61 |
| 54 | 18.58 | O 98% | 0.93 | 0.15 | 0.75 | 0.61 |
| 55 | 18.91 | O 94% | 1.00 | 0.43 | 0.03 | 0.49 |
| 56 | 19.41 | O 98% | 1.32 | 0.42 | 0.06 | 0.60 |
| 57 | 19.55 | O 99% | 1.17 | 0.64 | 0.07 | 0.63 |
| 58 | 19.68 | O 97% | 0.74 | 1.11 | 0.24 | 0.70 |
| 59 | 21.52 | O 96% | 0.76 | 1.12 | 0.94 | 0.94 |
| 60 | 22.23 | O 96% | 0.95 | 1.25 | 1.24 | 1.15 |

Over the whole mesh, with the branches numbered by frequency at each wave vector:

| Branch | Range (THz) | Mean γ | Its standard deviation | Heat capacity at 300 K (k) | Mostly |
| --- | --- | --- | --- | --- | --- |
| 1 | 0.26 to 1.46 | 8.11 | 5.89 | 0.997 | Po 88% |
| 2 | 0.37 to 1.52 | 6.14 | 4.55 | 0.996 | Po 92% |
| 3 | 0.57 to 1.87 | 5.04 | 4.06 | 0.994 | Po 90% |
| 4 | 1.36 to 1.92 | 2.13 | 1.73 | 0.994 | Po 93% |
| 5 | 1.51 to 2.48 | 2.20 | 2.57 | 0.991 | Po 83% |
| 6 | 1.73 to 2.57 | 1.55 | 0.59 | 0.990 | Po 84% |
| 7 | 2.21 to 2.63 | 1.25 | 0.76 | 0.987 | Po 86% |
| 8 | 2.40 to 2.86 | 1.19 | 0.45 | 0.986 | Po 85% |
| 9 | 2.57 to 3.13 | 1.12 | 0.43 | 0.983 | Po 83% |
| 10 | 2.88 to 3.55 | 0.38 | 0.42 | 0.978 | Po 63% |
| 11 | 3.03 to 3.80 | 0.42 | 0.33 | 0.974 | Po 69% |
| 12 | 3.48 to 3.97 | 0.60 | 0.51 | 0.971 | Po 79% |
| 13 | 3.64 to 4.51 | 0.58 | 0.39 | 0.967 | Po 63% |
| 14 | 3.77 to 4.69 | 0.65 | 0.38 | 0.963 | Po 47% |
| 15 | 3.99 to 5.03 | 0.63 | 0.29 | 0.956 | Ge 45% |
| 16 | 4.83 to 5.41 | 0.53 | 0.15 | 0.945 | Ge 67% |
| 17 | 5.41 to 5.96 | 0.42 | 0.14 | 0.934 | Ge 55% |
| 18 | 5.61 to 6.12 | 0.44 | 0.23 | 0.931 | O 55% |
| 19 | 5.81 to 6.33 | 0.65 | 0.25 | 0.924 | Ge 58% |
| 20 | 6.15 to 6.42 | 0.81 | 0.24 | 0.920 | Ge 59% |
| 21 | 6.36 to 6.76 | 0.18 | 0.16 | 0.914 | O 51% |
| 22 | 6.48 to 6.88 | 0.30 | 0.16 | 0.910 | Ge 53% |
| 23 | 6.92 to 7.50 | 0.51 | 0.16 | 0.896 | Ge 57% |
| 24 | 7.37 to 7.93 | 0.11 | 0.13 | 0.884 | O 87% |
| 25 | 7.66 to 8.07 | 0.41 | 0.14 | 0.877 | O 79% |
| 26 | 7.99 to 8.82 | 0.52 | 0.11 | 0.863 | O 65% |
| 27 | 8.31 to 9.07 | 0.69 | 0.13 | 0.853 | O 71% |
| 28 | 8.52 to 9.25 | 0.69 | 0.08 | 0.844 | O 61% |
| 29 | 9.26 to 9.64 | 0.81 | 0.07 | 0.830 | O 55% |
| 30 | 9.49 to 10.81 | 0.80 | 0.19 | 0.804 | O 62% |
| 31 | 10.46 to 10.92 | 0.69 | 0.13 | 0.790 | O 68% |
| 32 | 10.53 to 11.12 | 0.68 | 0.09 | 0.785 | O 69% |
| 33 | 11.28 to 11.63 | 0.68 | 0.17 | 0.762 | O 78% |
| 34 | 11.35 to 11.89 | 0.89 | 0.11 | 0.754 | O 78% |
| 35 | 11.82 to 12.49 | 0.84 | 0.19 | 0.738 | O 89% |
| 36 | 11.91 to 12.64 | 0.87 | 0.16 | 0.732 | O 87% |
| 37 | 12.30 to 12.92 | 0.64 | 0.16 | 0.718 | O 86% |
| 38 | 12.57 to 13.11 | 0.64 | 0.21 | 0.710 | O 86% |
| 39 | 12.91 to 13.47 | 0.49 | 0.17 | 0.701 | O 87% |
| 40 | 13.15 to 13.71 | 0.44 | 0.16 | 0.691 | O 86% |
| 41 | 13.35 to 14.40 | 0.65 | 0.15 | 0.674 | O 85% |
| 42 | 13.91 to 14.83 | 0.79 | 0.12 | 0.657 | O 87% |
| 43 | 14.56 to 15.33 | 0.94 | 0.17 | 0.635 | O 88% |
| 44 | 14.86 to 15.64 | 0.97 | 0.12 | 0.624 | O 87% |
| 45 | 15.27 to 16.24 | 0.85 | 0.22 | 0.609 | O 89% |
| 46 | 15.67 to 16.42 | 0.89 | 0.16 | 0.593 | O 91% |
| 47 | 15.96 to 16.69 | 0.86 | 0.18 | 0.582 | O 90% |
| 48 | 16.22 to 17.22 | 0.70 | 0.15 | 0.568 | O 88% |
| 49 | 16.66 to 17.55 | 0.83 | 0.13 | 0.553 | O 93% |
| 50 | 17.02 to 18.12 | 0.73 | 0.15 | 0.542 | O 91% |
| 51 | 17.37 to 18.15 | 0.61 | 0.12 | 0.532 | O 92% |
| 52 | 17.80 to 18.47 | 0.58 | 0.08 | 0.517 | O 95% |
| 53 | 17.95 to 19.01 | 0.70 | 0.16 | 0.508 | O 94% |
| 54 | 18.36 to 19.23 | 0.64 | 0.11 | 0.496 | O 95% |
| 55 | 18.56 to 19.39 | 0.66 | 0.09 | 0.488 | O 95% |
| 56 | 18.75 to 19.75 | 0.70 | 0.14 | 0.476 | O 95% |
| 57 | 19.56 to 20.05 | 0.65 | 0.05 | 0.460 | O 98% |
| 58 | 19.61 to 20.20 | 0.72 | 0.13 | 0.456 | O 96% |
| 59 | 21.48 to 21.93 | 0.91 | 0.06 | 0.401 | O 95% |
| 60 | 21.57 to 22.22 | 1.01 | 0.10 | 0.392 | O 95% |

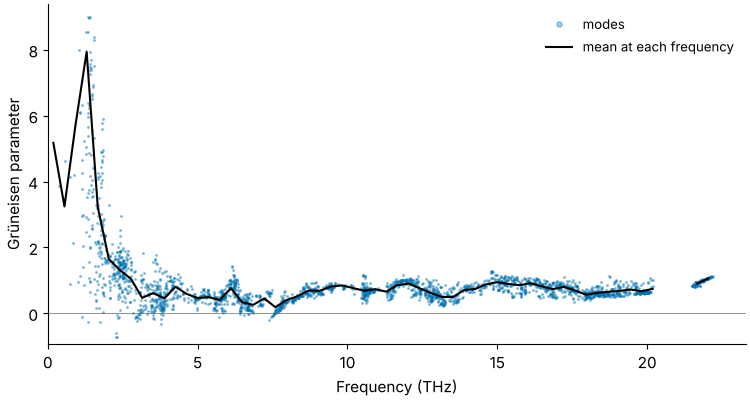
The volume Grüneisen parameters of 2,500 modes of S7 picked at random from the mesh, of which 21 lie outside the plot. A positive one softens as the crystal swells. Modes with a negative one hold 2.1% of the heat capacity at 300 K.

### Expansion to first order

Warming at a fixed cell builds up a thermal pressure, positive in compression, whose slope with temperature is Σ c·γᵢ/V over the modes, where c is a mode's heat capacity. Letting the cell yield turns that into α = S·Σ c·γ/V. At 300 K, Cv = 2.3100 k per atom and V = 14.190 Å³ per atom, so Cv/V = 2.2476 MPa/K.

| Direction | γ, weighted by heat capacity | Thermal pressure's slope (MPa/K) | α (10⁻⁶/K) |
| --- | --- | --- | --- |
| xx | 0.826 | 1.856 | 2.44 |
| yy | 1.548 | 3.480 | 10.90 |
| zz | 1.002 | 2.253 | 10.60 |
| yz | 0.007 | 0.017 | 5.82 |
| xz | 0.355 | 0.798 | 12.77 |
| xy | −0.447 | −1.006 | −20.20 |

The first three add up to a volume coefficient of 23.9×10⁻⁶/K, and the shears are engineering strains. The tensor's principal values are −7.0, 13.1, 17.9×10⁻⁶/K. Zero-point motion alone swells the static cell by 0.54% in volume. The heat capacity at constant pressure adds T·V·α·C·α, which is 0.0299 k per atom at 300 K.

| T (K) | γ = αBV/Cv | α along a (10⁻⁶/K) | along b | along c | α volume | Volume over the static one (%) | Cp (J/(K mol of atoms)) |
| --- | --- | --- | --- | --- | --- | --- | --- |
| 30 | 2.839 | 6.57 | 4.91 | −1.22 | 7.98 | 0.546 | 2.012 |
| 40 | 2.297 | 8.54 | 5.55 | −1.41 | 9.86 | 0.555 | 3.073 |
| 50 | 1.956 | 9.87 | 5.86 | −1.47 | 11.12 | 0.566 | 4.073 |
| 75 | 1.495 | 11.69 | 6.37 | −1.30 | 13.28 | 0.596 | 6.371 |
| 100 | 1.271 | 12.57 | 6.90 | −0.87 | 15.02 | 0.632 | 8.485 |
| 125 | 1.142 | 13.12 | 7.43 | −0.31 | 16.63 | 0.671 | 10.465 |
| 150 | 1.060 | 13.55 | 7.93 | 0.31 | 18.13 | 0.715 | 12.294 |
| 200 | 0.967 | 14.22 | 8.71 | 1.49 | 20.66 | 0.812 | 15.396 |
| 250 | 0.918 | 14.74 | 9.25 | 2.42 | 22.56 | 0.920 | 17.737 |
| 300 | 0.890 | 15.13 | 9.63 | 3.12 | 23.95 | 1.037 | 19.455 |
| 350 | 0.873 | 15.41 | 9.89 | 3.64 | 24.95 | 1.159 | 20.717 |
| 400 | 0.861 | 15.63 | 10.08 | 4.01 | 25.68 | 1.286 | 21.660 |
| 450 | 0.853 | 15.80 | 10.22 | 4.30 | 26.23 | 1.416 | 22.378 |
| 500 | 0.847 | 15.92 | 10.33 | 4.51 | 26.65 | 1.548 | 22.939 |
| 600 | 0.840 | 16.10 | 10.47 | 4.81 | 27.23 | 1.818 | 23.750 |
| 700 | 0.835 | 16.21 | 10.57 | 5.00 | 27.60 | 2.092 | 24.307 |
| 800 | 0.832 | 16.29 | 10.63 | 5.13 | 27.85 | 2.369 | 24.718 |
| 900 | 0.830 | 16.35 | 10.67 | 5.22 | 28.03 | 2.649 | 25.038 |
| 1000 | 0.828 | 16.39 | 10.70 | 5.29 | 28.15 | 2.930 | 25.301 |

Under 30 K the mesh is too coarse for the few modes that count.

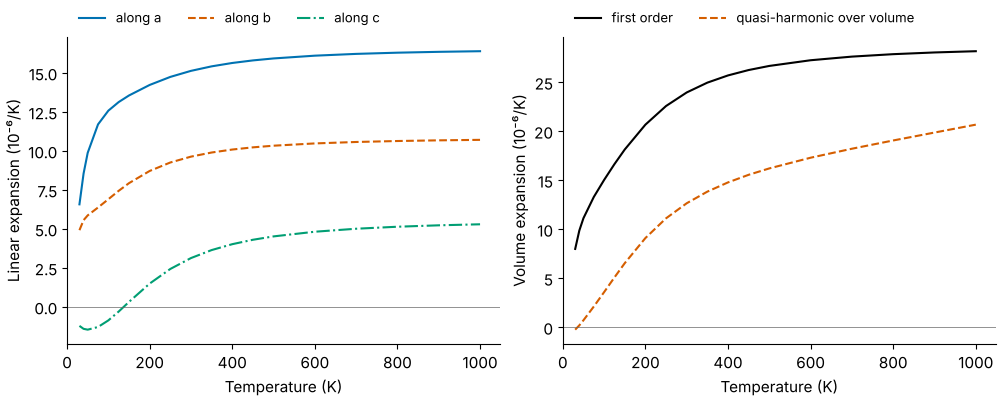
The coefficients of thermal expansion of S7, along the conventional cell's axes to first order (left) and of its volume (right). The quasi-harmonic curve ends where its least free energy leaves the volumes in the fit, or at 1,000 K.

### The quasi-harmonic approximation over volume

At each of these volumes the cell's shape and the atoms were relaxed in the static potential, and the phonons were calculated again. Energies are in meV per atom, the static one being measured from the static minimum.

| Change (%) | Volume (Å³/atom) | Static energy | Static pressure (GPa) | Lowest mode (THz) | Mean (THz) | Phonons' free energy at 0 K | 300 K | 600 K | 900 K | In the fit |
| --- | --- | --- | --- | --- | --- | --- | --- | --- | --- | --- |
| 0.0 | 14.190 | 0.00 | 0.000 | 0.26 | 10.423 | 64.66 | 31.78 | −60.91 | −190.63 | yes |
| 1.0 | 14.332 | 0.38 | −0.863 | 0.27 | 10.367 | 64.31 | 31.47 | −61.36 | −191.25 | yes |
| 2.0 | 14.473 | 1.52 | −1.686 | 0.27 | 10.305 | 63.93 | 30.88 | −62.34 | −192.66 | yes |
| 3.5 | 14.686 | 4.53 | −2.837 | 0.26 | 10.214 | 63.36 | 29.99 | −63.85 | −194.85 | yes |
| 5.0 | 14.899 | 9.01 | −3.889 | 0.26 | 10.124 | 62.80 | 29.07 | −65.43 | −197.14 | yes |
| 7.0 | 15.183 | 17.03 | −5.145 | 0.26 | 10.008 | 62.08 | 27.82 | −67.61 | −200.31 | yes |
| 9.5 | 15.538 | 29.95 | −6.484 | 0.26 | 9.875 | 61.26 | 26.30 | −70.30 | −204.24 | yes |

The scan's 2 volumes below the static one aren't shown, and the fit uses none of them.

Modes that are imaginary or under 0.1 THz are left out of the sums, and take their entropy with them. So the fit uses the longest run of volumes round the static one in which a real lowest mode keeps a third of its frequency, the share that is left out changes by under 0.05%, the cell relaxed, and the results lie on smooth curves.

The static energy is fitted by a third-order Birch–Murnaghan curve, which gives the calculated pressures within 0.02 GPa, and the phonons' free energy by a parabola, which misses it at 300 K by at most 0.108 meV per atom. Their sum F is least at the equilibrium volume. There B = V·∂²F/∂V², α = (∂s/∂V)/B with s the entropy, and Cp = Cv + T·V·B·α².

| T (K) | Volume (Å³/atom) | B (GPa) | α volume (10⁻⁶/K) | The same to first order | Cp (J/(K mol of atoms)) |
| --- | --- | --- | --- | --- | --- |
| 0 | 14.2614 | 89.1 | 0.0 | 0.0 | 0.000 |
| 50 | 14.2614 | 88.9 | 0.7 | 11.1 | 4.054 |
| 75 | 14.2621 | 88.7 | 2.1 | 13.3 | 6.348 |
| 100 | 14.2631 | 88.5 | 3.6 | 15.0 | 8.453 |
| 125 | 14.2644 | 88.2 | 5.1 | 16.6 | 10.423 |
| 150 | 14.2668 | 87.9 | 6.5 | 18.1 | 12.239 |
| 200 | 14.2722 | 87.2 | 9.1 | 20.7 | 15.305 |
| 250 | 14.2796 | 86.5 | 11.1 | 22.6 | 17.604 |
| 300 | 14.2880 | 85.8 | 12.6 | 23.9 | 19.276 |
| 350 | 14.2975 | 85.1 | 13.8 | 24.9 | 20.493 |
| 400 | 14.3076 | 84.3 | 14.8 | 25.7 | 21.389 |
| 450 | 14.3187 | 83.5 | 15.5 | 26.2 | 22.063 |
| 500 | 14.3298 | 82.8 | 16.2 | 26.7 | 22.580 |
| 600 | 14.3541 | 81.2 | 17.3 | 27.2 | 23.306 |
| 700 | 14.3793 | 79.6 | 18.2 | 27.6 | 23.782 |
| 800 | 14.4063 | 77.9 | 19.0 | 27.9 | 24.116 |
| 900 | 14.4343 | 76.3 | 19.9 | 28.0 | 24.364 |
| 1000 | 14.4636 | 74.6 | 20.7 | 28.2 | 24.558 |

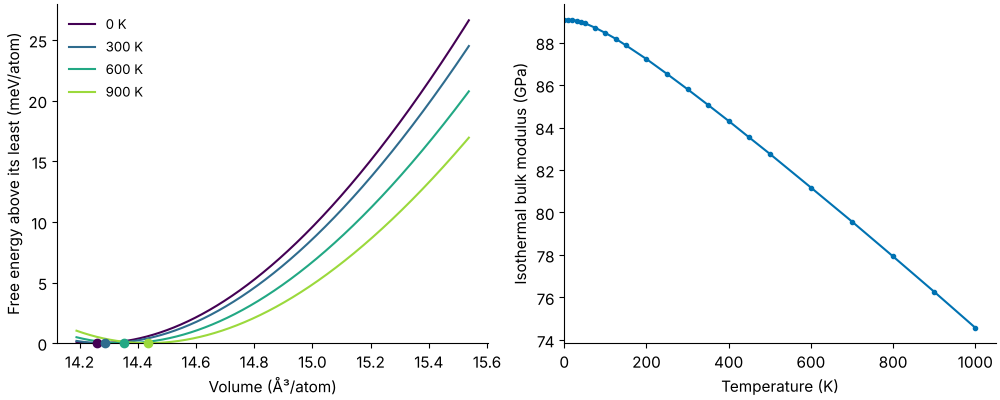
The fitted quasi-harmonic free energy of S7 against volume, each curve measured from its own lowest value, with a dot on each minimum that lies inside the range (left). The bulk modulus is the curvature at the minimum (right). Volumes below the static one aren't shown.

### Error bars

The first-order calculation was repeated with a supercell of 160 atoms, a mesh of 10×8×6 and strains of ±1.0%. Its lowest mode is 0.24i THz. At 300 K the two runs give the following.

| Run | α along a (10⁻⁶/K) | along b | along c | α volume | γ = αBV/Cv | Static B (GPa) | Cp (J/(K mol of atoms)) | Entropy (J/(K mol of atoms)) |
| --- | --- | --- | --- | --- | --- | --- | --- | --- |
| Main | 15.13 | 9.63 | 3.12 | 23.95 | 0.89 | 83.54 | 19.45 | 21.73 |
| Repeated | 11.20 | 3.95 | 7.90 | 17.12 | 0.67 | 87.88 | 19.38 | 21.76 |

The fit over volume was repeated without an outer volume.

| Fit | B (GPa) | α volume (10⁻⁶/K) |
| --- | --- | --- |
| All volumes | 85.80 | 12.64 |
| Without the largest | 83.58 | 11.31 |

The potential was tested against r²SCAN+rVV10 in a cell of 20 atoms of S7, at rest and with every atom moved at random by about 0.06 Å along each axis, one way and then the opposite way. The part of the forces that changes sign is harmonic, and the part that keeps its sign is anharmonic.

| Part | DFT's rms force (eV/Å) | The potential's over DFT's, by least squares | Rms miss |
| --- | --- | --- | --- |
| Harmonic | 1.1507 | 0.97 | 8% |
| Anharmonic | 0.2635 | 0.94 | 13% |

Scaling each set of constants to match DFT gives a further row. The expansion goes as the cubic constants over the square of the harmonic ones, γ as their plain ratio, B as the harmonic ones, and the entropy as −1.5R times their logarithm.

| Value | Source | Arithmetic | Change |
| --- | --- | --- | --- |
| Volume expansion, first order (10⁻⁶/K) | supercell, mesh and strain | 17.12 − 23.95 | −6.83 |
| Volume expansion, first order (10⁻⁶/K) | the two theories | 12.64 − 23.95 | −11.31 |
| Volume expansion, first order (10⁻⁶/K) | the potential against DFT | 23.95 × (0.97²/0.94 − 1) | 0.02 |
| Volume expansion, quasi-harmonic over volume (10⁻⁶/K) | the two theories | 23.95 − 12.64 | 11.31 |
| Volume expansion, quasi-harmonic over volume (10⁻⁶/K) | the fit's range | 11.31 − 12.64 | −1.33 |
| Volume expansion, quasi-harmonic over volume (10⁻⁶/K) | the potential against DFT | 12.64 × (0.97²/0.94 − 1) | 0.01 |
| Grüneisen parameter, αBV/Cv | supercell, mesh and strain | 0.67 − 0.89 | −0.22 |
| Grüneisen parameter, αBV/Cv | the two theories | −11.31 × 0.0372, which is BV/Cv in 10⁶ K | −0.42 |
| Grüneisen parameter, αBV/Cv | the potential against DFT | 0.89 × (0.97/0.94 − 1) | 0.03 |
| Cp (J/(K mol of atoms)) | supercell, mesh and strain | 19.38 − 19.45 | −0.07 |
| Cp (J/(K mol of atoms)) | the expansion's bar | 2 × 13.21/37.96 × 0.25, which is Cp − Cv; 37.96 is the sum of the principal expansions without their signs | 0.17 |
| Vibrational entropy (J/(K mol of atoms)) | supercell, mesh and strain | 21.76 − 21.73 | 0.03 |
| Vibrational entropy (J/(K mol of atoms)) | the potential against DFT | 1.5R × ln 0.97 | −0.38 |
| Static bulk modulus (GPa) | supercell, mesh and strain | 87.88 − 83.54 | 4.34 |
| Static bulk modulus (GPa) | the potential against DFT | 83.54 × (1/0.97 − 1) | 2.58 |
| Bulk modulus, quasi-harmonic over volume (GPa) | the fit's range | 83.58 − 85.80 | −2.22 |
| Bulk modulus, quasi-harmonic over volume (GPa) | the potential against DFT | 85.80 × (1/0.97 − 1) | 2.65 |

A value's bar is the root of the sum of the squares of its changes, and at least one in the last place that is printed.

## The polymorph's values

| At 300 K | Value | Error bar | The bar covers |
| --- | --- | --- | --- |
| Volume expansion, first order (10⁻⁶/K) | 23.9 | ±13.2 | supercell, mesh and strain; the two theories; the potential against DFT |
| Volume expansion, quasi-harmonic over volume (10⁻⁶/K) | 12.6 | ±11.4 | the two theories; the fit's range; the potential against DFT |
| Grüneisen parameter, αBV/Cv | 0.89 | ±0.48 | supercell, mesh and strain; the two theories; the potential against DFT |
| Cp (J/(K mol of atoms)) | 19.45 | ±0.18 | supercell, mesh and strain; the expansion's bar |
| Vibrational entropy (J/(K mol of atoms)) | 21.73 | ±0.38 | supercell, mesh and strain; the potential against DFT |
| Static bulk modulus (GPa) | 83.5 | ±5.0 | supercell, mesh and strain; the potential against DFT |
| Bulk modulus, quasi-harmonic over volume (GPa) | 85.8 | ±3.5 | the fit's range; the potential against DFT |
| Cp (J/(g K)) | 0.295 | ±0.003 | supercell, mesh and strain; the expansion's bar |
| Debye temperature of the hot limit, from the mean square frequency (K) | 749 | not calculated | nothing |

The linear expansion of S7 at 300 K, to first order and in 10⁻⁶/K, is:

| Run | Along a | Along b | Along c | Least principal value | Middle | Greatest |
| --- | --- | --- | --- | --- | --- | --- |
| Main | 15.1 | 9.6 | 3.1 | −7.0 | 13.1 | 17.9 |
| Repeated with other settings | 11.2 | 4.0 | 7.9 | −7.0 | 4.6 | 19.6 |

No bar covers anharmonicity beyond the quasi-harmonic level or the functional's error. The test against DFT enters only as overall ratios of the forces in a fixed cell, and strains nothing, so the potential's error can be far over these bars, most of all in the bulk modulus. Even at 100 K the two routes give 15.0 and 3.6 × 10⁻⁶/K for S7, so their difference may be partly numerical. As relaxed in the potential, S7 has only the symmetry P1 within the tolerance used, so tensors' entries that DFT's Cc forbids, and small differences between its equal sites, shouldn't be trusted. This potential isn't exactly invariant under rotation, so that need not be a real distortion. No separate long-range electric term is added to the phonons, so the splitting of longitudinal from transverse optical modes is missing at Γ and rough near it. Values above room temperature assume that the phase survives.




